# The vibrations of Ti2Si3Se9O

The nominal charges in Ti2Si3Se9O are Ti +4, Si +4, Se -2 and O -2. These are the harmonic vibrations of its low states, in a learned interatomic potential.

## S1, at 0.0 meV/atom

Harmonic phonons, in a supercell of 90 atoms: the mean frequency is 6.99 THz and the highest 32.54 THz.
This small supercell only interpolates most wave vectors, so imaginary modes in it are weak evidence of instability. They came out at q = (0, 0.5, 0.5), 2.28i THz; q = (0, 0.5, 0), 2.28i THz.
On the mesh, 0.4% of the modes came out below 0.3i THz. Imaginary modes count as real in what follows.
The zero-point energy is 43.4 meV/atom. The vibrational free energy is -7.5 meV/atom at 300 K and -294.8 at 900 K, with entropies of 3.75 and 6.86 k per atom.

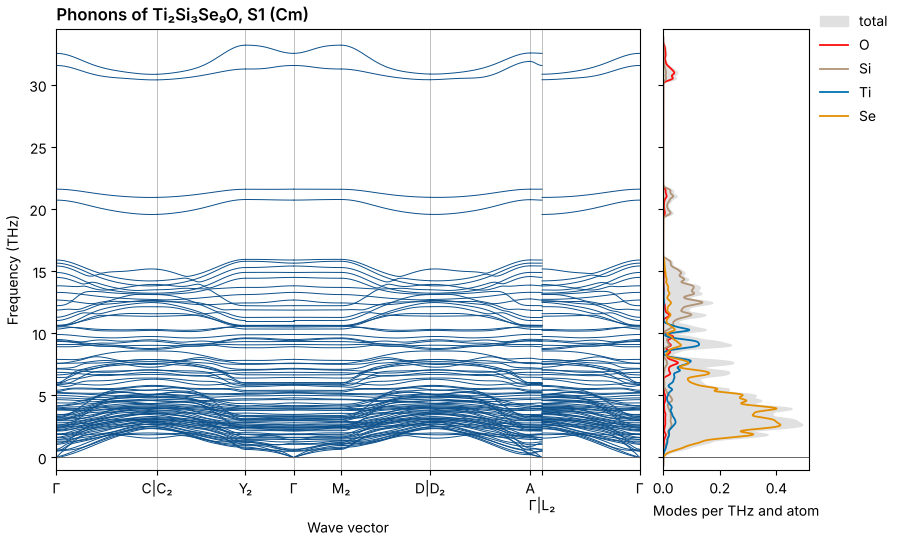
The phonon dispersion of S1, the lowest state, and its density of states by element, from finite displacements in a supercell of 1440 atoms in the learned potential, with no splitting of longitudinal and transverse optical modes at Γ. No branch is imaginary by more than 0.1i THz. The search's smaller supercell had given 2.28i THz at q = (0, 0.5, 0.5), which this one doesn't bear out. The top tenth of the frequency range, which ends near 33.2 THz, is 78% O and 22% Si by kinetic energy, and the lowest 15% of the modes are 84% Se.

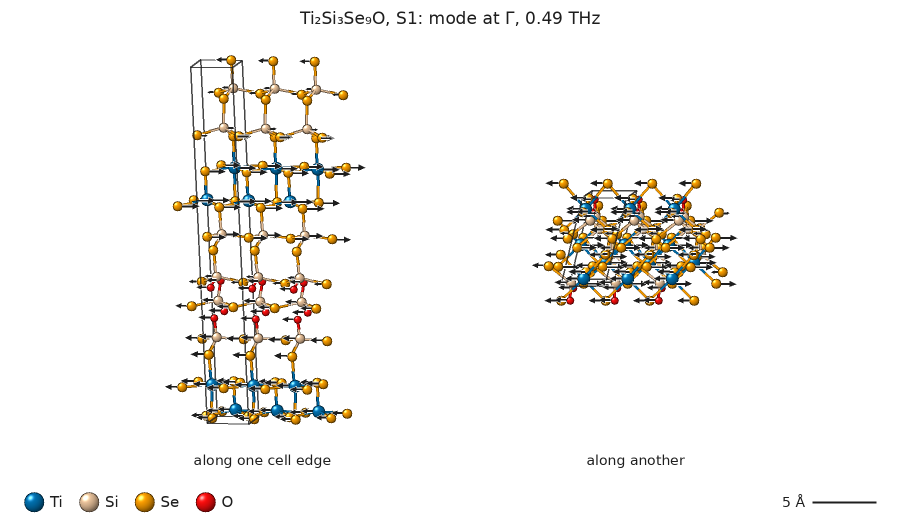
The lowest optical mode at Γ, in S1: 0.49 THz (16 cm⁻¹). By kinetic energy it is 78% Se and 15% Ti. The arrows give the atoms' displacements, much enlarged and seen along two edges of the cell. Those under 15% of the largest are left out.

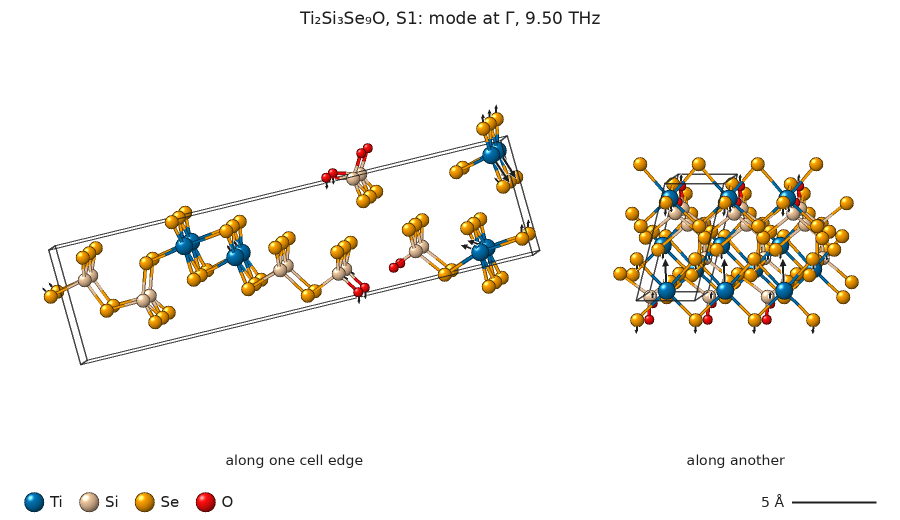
The mode at Γ in which Ti carries most of the motion, in S1: 9.50 THz (317 cm⁻¹). By kinetic energy it is 73% Ti and 22% Se. The arrows give the atoms' displacements, much enlarged and seen along two edges of the cell. Those under 15% of the largest are left out.

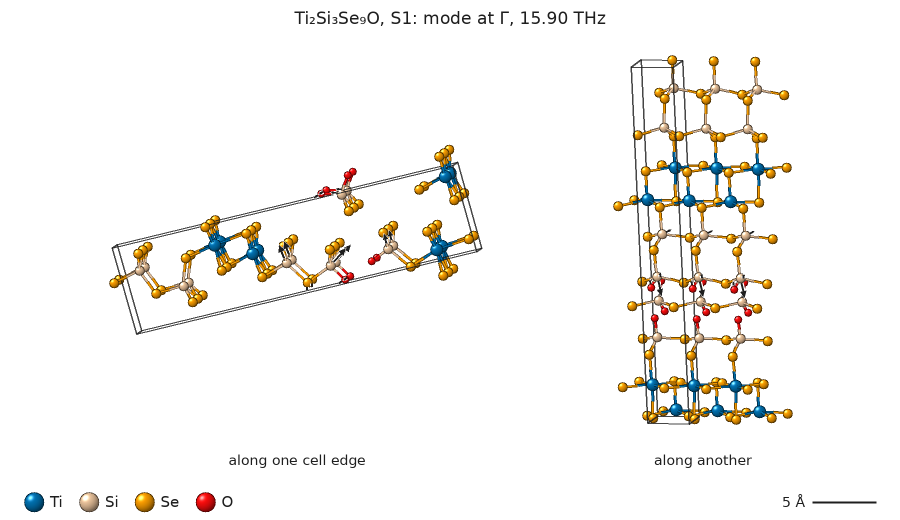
The mode at Γ in which Si carries most of the motion, in S1: 15.90 THz (530 cm⁻¹). By kinetic energy it is 85% Si and 13% Se. The arrows give the atoms' displacements, much enlarged and seen along two edges of the cell. Those under 15% of the largest are left out.

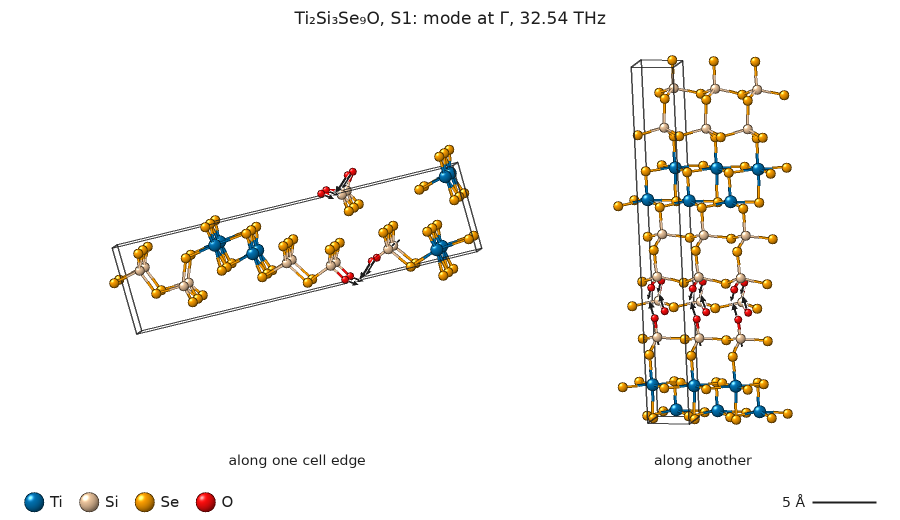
The highest mode at Γ, in S1: 32.54 THz (1085 cm⁻¹). By kinetic energy it is 79% O and 21% Si. The arrows give the atoms' displacements, much enlarged and seen along two edges of the cell. Those under 15% of the largest are left out.

## S2, at +3.7 meV/atom

Harmonic phonons, in a supercell of 135 atoms: the mean frequency is 6.98 THz and the highest 33.14 THz.
At the few wave vectors tested for instability, no mode lies below 0.3i THz.
The zero-point energy is 43.3 meV/atom. The vibrational free energy is -7.6 meV/atom at 300 K and -295.1 at 900 K, with entropies of 3.75 and 6.86 k per atom.

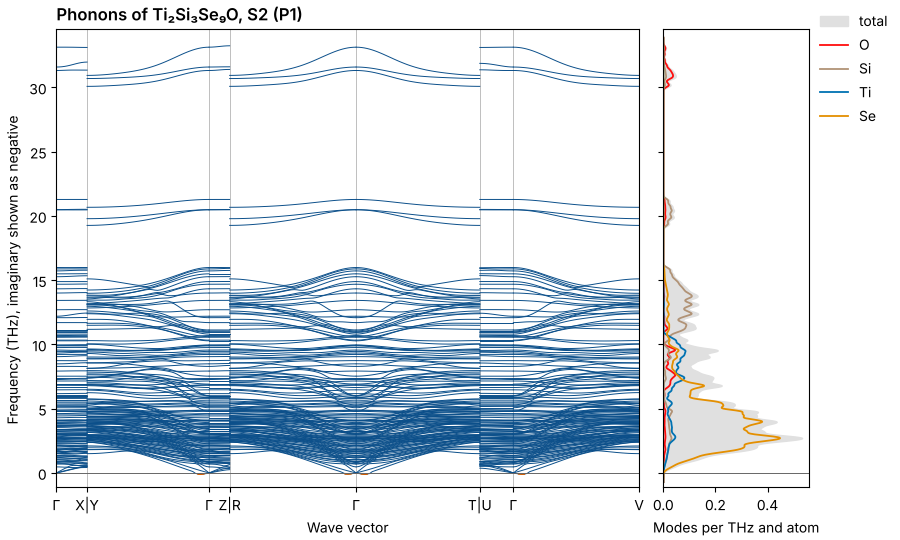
The phonon dispersion of S2, at +3.7 meV/atom, and its density of states by element, from finite displacements in a supercell of 1080 atoms in the learned potential, with no splitting of longitudinal and transverse optical modes at Γ. No branch is imaginary by more than 0.1i THz. The top tenth of the frequency range, which ends near 33.2 THz, is 78% O and 22% Si by kinetic energy, and the lowest 15% of the modes are 84% Se.

## S4, at +4.5 meV/atom

Harmonic phonons, in a supercell of 135 atoms: the mean frequency is 6.98 THz and the highest 33.26 THz.
At the few wave vectors tested for instability, no mode lies below 0.3i THz.
The zero-point energy is 43.3 meV/atom. The vibrational free energy is -7.6 meV/atom at 300 K and -295.1 at 900 K, with entropies of 3.75 and 6.86 k per atom.

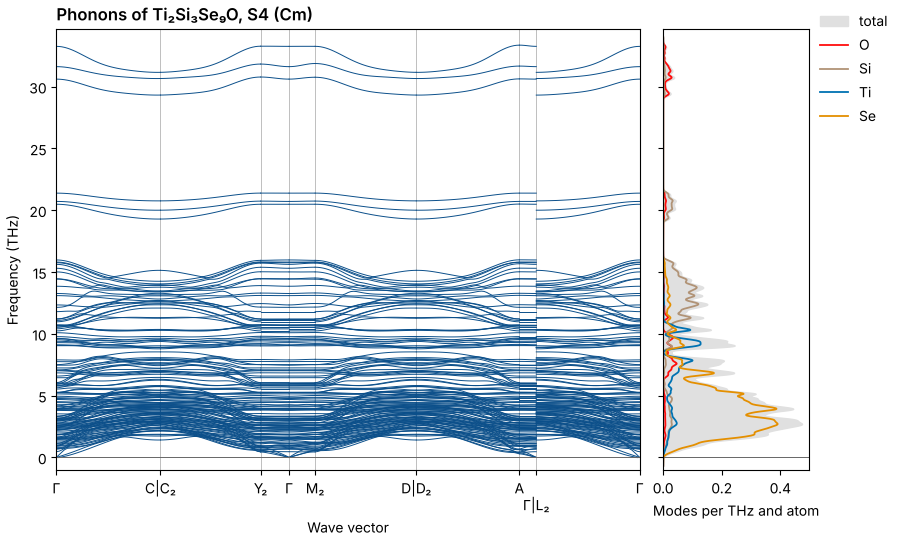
The phonon dispersion of S4, at +4.5 meV/atom, and its density of states by element, from finite displacements in a supercell of 1080 atoms in the learned potential, with no splitting of longitudinal and transverse optical modes at Γ. No branch is imaginary by more than 0.1i THz. The top tenth of the frequency range, which ends near 33.3 THz, is 78% O and 22% Si by kinetic energy, and the lowest 15% of the modes are 85% Se.
